# Local structure and the atoms' vibrations: EuAs3W3O18, polymorph S1

The nominal charges in EuAs3W3O18 are Eu +3, As +5, W +6 and O -2.

The phonons here are calculated in the learned interatomic potential that was used for the structure search.

Total scattering and X-ray absorption fine structure see distances between atoms, blurred by vibration. Neighbours tend to move together, so the blur is less than their separate motions would give. For two atoms joined by the unit vector d, the mean square relative displacement is σ² = d·U₁·d + d·U₂·d − 2⟨(d·u₁)(d·u₂)⟩, where U is an atom's own mean square displacement and the last term is summed over all the phonons with their phases.

## Polymorph S1

The phonons are the learned potential's, from a supercell of 3350 atoms and a mesh of 10×8×4 wave vectors. Distances are those of its static structure, with no thermal expansion.

### Near contacts

Each row is a set of contacts that symmetry makes equal, in the first shell of its two elements. Two elements are listed if their shortest distance is within 1.25 times the larger of their nearest-neighbour distances. A shell ends at the widest gap in their distances that begins within 1.35 times the shortest. σ² is in Å². The last column is the share of the two atoms' separate motion at 300 K that their moving together removes.

| Pair | Length (Å) | In the primitive cell | σ² at 20 K | σ² at 100 K | σ² at 200 K | σ² at 300 K | σ² at 450 K | σ² at 600 K | Correlation |
| --- | --- | --- | --- | --- | --- | --- | --- | --- | --- |
| As–O | 1.631 | 2 | 0.0013 | 0.0013 | 0.0014 | 0.0014 | 0.0015 | 0.0017 | 87% |
| As–O | 1.638 | 2 | 0.0014 | 0.0014 | 0.0014 | 0.0014 | 0.0016 | 0.0018 | 86% |
| As–O | 1.658 | 2 | 0.0014 | 0.0014 | 0.0015 | 0.0015 | 0.0017 | 0.0020 | 81% |
| As–O | 1.670 | 2 | 0.0015 | 0.0015 | 0.0016 | 0.0016 | 0.0018 | 0.0021 | 82% |
| As–O | 1.671 | 2 | 0.0015 | 0.0015 | 0.0015 | 0.0016 | 0.0018 | 0.0021 | 81% |
| As–O | 1.676 | 2 | 0.0015 | 0.0015 | 0.0016 | 0.0017 | 0.0019 | 0.0022 | 84% |
| As–O | 1.685 | 2 | 0.0015 | 0.0015 | 0.0016 | 0.0017 | 0.0019 | 0.0022 | 83% |
| As–O | 1.687 | 2 | 0.0016 | 0.0016 | 0.0016 | 0.0017 | 0.0020 | 0.0023 | 81% |
| As–O | 1.695 | 2 | 0.0016 | 0.0016 | 0.0017 | 0.0017 | 0.0020 | 0.0023 | 84% |
| As–O | 1.696 | 2 | 0.0016 | 0.0016 | 0.0017 | 0.0018 | 0.0020 | 0.0023 | 87% |
| As–O | 1.707 | 2 | 0.0017 | 0.0017 | 0.0017 | 0.0018 | 0.0021 | 0.0025 | 83% |
| As–O | 1.717 | 2 | 0.0017 | 0.0017 | 0.0017 | 0.0018 | 0.0021 | 0.0025 | 84% |
| Eu–O | 2.236 | 2 | 0.0023 | 0.0024 | 0.0029 | 0.0037 | 0.0049 | 0.0062 | 64% |
| Eu–O | 2.249 | 2 | 0.0024 | 0.0025 | 0.0031 | 0.0038 | 0.0051 | 0.0064 | 62% |
| Eu–O | 2.428 | 2 | 0.0029 | 0.0035 | 0.0049 | 0.0066 | 0.0093 | 0.0121 | 45% |
| Eu–O | 2.451 | 2 | 0.0031 | 0.0037 | 0.0052 | 0.0070 | 0.0099 | 0.0129 | 40% |
| Eu–O | 2.460 | 2 | 0.0029 | 0.0034 | 0.0048 | 0.0064 | 0.0090 | 0.0117 | 42% |
| Eu–O | 2.500 | 2 | 0.0033 | 0.0040 | 0.0057 | 0.0077 | 0.0109 | 0.0142 | 38% |
| Eu–O | 2.567 | 2 | 0.0034 | 0.0046 | 0.0072 | 0.0100 | 0.0143 | 0.0188 | 22% |
| Eu–O | 2.598 | 2 | 0.0036 | 0.0051 | 0.0080 | 0.0112 | 0.0161 | 0.0212 | 19% |
| W–O | 1.723 | 2 | 0.0012 | 0.0012 | 0.0012 | 0.0013 | 0.0014 | 0.0016 | 88% |
| W–O | 1.728 | 2 | 0.0012 | 0.0012 | 0.0012 | 0.0013 | 0.0014 | 0.0016 | 87% |
| W–O | 1.731 | 2 | 0.0012 | 0.0012 | 0.0012 | 0.0013 | 0.0014 | 0.0016 | 87% |
| W–O | 1.742 | 2 | 0.0013 | 0.0013 | 0.0013 | 0.0013 | 0.0015 | 0.0017 | 84% |
| W–O | 1.751 | 2 | 0.0013 | 0.0013 | 0.0013 | 0.0014 | 0.0015 | 0.0017 | 85% |
| W–O | 1.759 | 2 | 0.0013 | 0.0013 | 0.0013 | 0.0014 | 0.0015 | 0.0018 | 85% |
| W–O | 1.923 | 2 | 0.0017 | 0.0017 | 0.0019 | 0.0022 | 0.0028 | 0.0034 | 72% |
| W–O | 1.924 | 2 | 0.0018 | 0.0018 | 0.0020 | 0.0023 | 0.0028 | 0.0034 | 73% |
| W–O | 1.933 | 2 | 0.0016 | 0.0017 | 0.0019 | 0.0022 | 0.0027 | 0.0033 | 71% |
| W–O | 1.958 | 2 | 0.0019 | 0.0020 | 0.0022 | 0.0025 | 0.0032 | 0.0040 | 72% |
| W–O | 1.970 | 2 | 0.0019 | 0.0020 | 0.0022 | 0.0026 | 0.0032 | 0.0040 | 69% |
| W–O | 1.971 | 2 | 0.0019 | 0.0019 | 0.0021 | 0.0025 | 0.0031 | 0.0038 | 70% |
| W–O | 2.013 | 2 | 0.0020 | 0.0021 | 0.0024 | 0.0029 | 0.0037 | 0.0046 | 67% |
| W–O | 2.054 | 2 | 0.0021 | 0.0022 | 0.0026 | 0.0032 | 0.0042 | 0.0053 | 66% |
| W–O | 2.191 | 2 | 0.0027 | 0.0029 | 0.0036 | 0.0045 | 0.0061 | 0.0078 | 50% |
| W–O | 2.219 | 2 | 0.0031 | 0.0034 | 0.0043 | 0.0055 | 0.0075 | 0.0097 | 48% |
| W–O | 2.264 | 2 | 0.0023 | 0.0028 | 0.0040 | 0.0053 | 0.0073 | 0.0094 | 46% |
| W–O | 2.324 | 2 | 0.0030 | 0.0036 | 0.0050 | 0.0067 | 0.0094 | 0.0123 | 39% |

Where a shell is narrow, a measurement sees its thermal σ² and the static variance of its lengths added together. By kind, and split at any gap of over 0.2 Å, these are:

| Pair | Contacts in the primitive cell | Mean length (Å) | Static variance (Å²) | Thermal σ² at 20 K (Å²) | At 300 K | Range of lengths (Å) | Range of σ² at 300 K |
| --- | --- | --- | --- | --- | --- | --- | --- |
| As–O | 24 | 1.678 | 0.0006 | 0.0015 | 0.0017 | 1.631 to 1.717 | 0.0014 to 0.0018 |
| Eu–O | 16 | 2.436 | 0.0154 | 0.0030 | 0.0070 | 2.236 to 2.598 | 0.0037 to 0.0112 |
| W–O | 36 | 1.954 | 0.0363 | 0.0019 | 0.0028 | 1.723 to 2.324 | 0.0013 to 0.0067 |

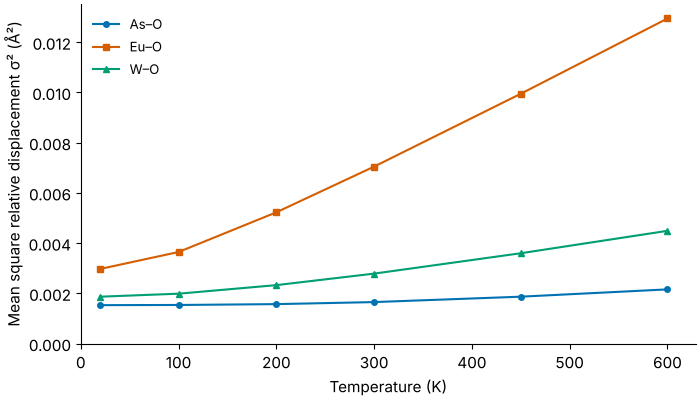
The mean σ² of each kind of near contact in S1. A stiff bond has a small value that rises slowly.

### Pair distribution

Every pair within 13.5 Å adds a Gaussian of variance σ² at its distance. With ρᵢⱼ(r) the pairs of two elements per Å and per atom, each counted from both of its atoms, ρ the atoms per Å³ and w an element's weight, G(r) = Σ wᵢ·wⱼ·ρᵢⱼ(r)/(⟨w⟩²·r) − 4πr·ρ. Here ρ = 1/13.145. For X-rays w is taken as the atomic number, and for neutrons it is the natural element's scattering length in pymatgen's table. At 300 K, in 1/Å²:

| r (Å) | X-rays | neutrons |
| --- | --- | --- |
| 1.20 | −1.15 | −1.15 |
| 1.30 | −1.24 | −1.24 |
| 1.40 | −1.34 | −1.34 |
| 1.50 | −1.43 | −1.43 |
| 1.60 | −0.71 | 0.01 |
| 1.70 | 3.22 | 4.54 |
| 1.80 | −0.53 | −0.85 |
| 1.90 | 0.00 | −0.69 |
| 2.00 | 0.13 | −0.64 |
| 2.10 | −1.35 | −1.58 |
| 2.20 | −0.87 | −1.13 |
| 2.30 | −1.08 | −1.27 |
| 2.40 | −1.42 | −1.27 |
| 2.50 | −1.39 | −0.47 |
| 2.60 | −1.56 | 1.10 |
| 2.70 | −1.53 | 3.56 |
| 2.80 | −1.77 | 3.28 |
| 2.90 | −1.90 | 0.69 |
| 3.00 | −1.25 | −0.25 |
| 3.10 | −2.20 | −0.49 |
| 3.20 | −1.86 | −0.59 |
| 3.30 | 0.45 | −0.43 |
| 3.40 | −0.16 | −0.71 |
| 3.50 | 1.82 | −0.59 |
| 3.60 | 0.12 | −0.89 |
| 3.70 | −0.29 | −0.66 |
| 3.80 | −0.78 | −0.63 |
| 3.90 | 0.40 | −0.53 |
| 4.00 | 3.61 | −0.16 |
| 4.10 | 4.34 | 0.33 |
| 4.20 | 4.78 | 0.75 |
| 4.30 | 3.52 | 0.92 |
| 4.40 | 1.50 | 0.70 |
| 4.50 | 0.92 | 0.44 |
| 4.60 | 0.45 | 0.10 |
| 4.70 | 0.72 | 0.12 |
| 4.80 | 0.40 | 0.31 |
| 4.90 | −1.42 | 0.67 |
| 5.00 | −2.39 | 0.81 |
| 5.10 | −1.81 | 0.49 |
| 5.20 | 0.41 | 0.06 |
| 5.30 | −0.35 | −0.31 |
| 5.40 | −2.76 | −0.68 |
| 5.50 | −3.40 | −0.95 |
| 5.60 | −3.61 | −1.27 |
| 5.70 | −2.94 | −1.26 |
| 5.80 | −2.06 | −1.05 |
| 5.90 | −0.91 | −0.57 |
| 6.00 | 1.20 | −0.04 |
| 6.10 | 2.06 | −0.03 |
| 6.20 | 1.19 | 0.01 |
| 6.30 | 0.65 | 0.49 |
| 6.40 | 2.14 | 1.04 |
| 6.50 | 0.59 | 0.27 |
| 6.60 | −1.33 | −0.60 |
| 6.70 | −1.84 | −0.91 |
| 6.80 | −1.65 | −0.97 |
| 6.90 | −2.24 | −0.90 |
| 7.00 | −2.21 | −0.65 |
| 7.10 | −1.10 | −0.28 |
| 7.20 | 0.93 | 0.34 |
| 7.30 | 3.34 | 1.18 |
| 7.40 | 7.31 | 2.21 |
| 7.50 | 7.11 | 2.33 |
| 7.60 | 5.67 | 1.79 |
| 7.70 | 3.56 | 1.17 |
| 7.80 | −0.25 | 0.39 |
| 7.90 | −1.84 | −0.10 |
| 8.00 | −1.98 | −0.36 |

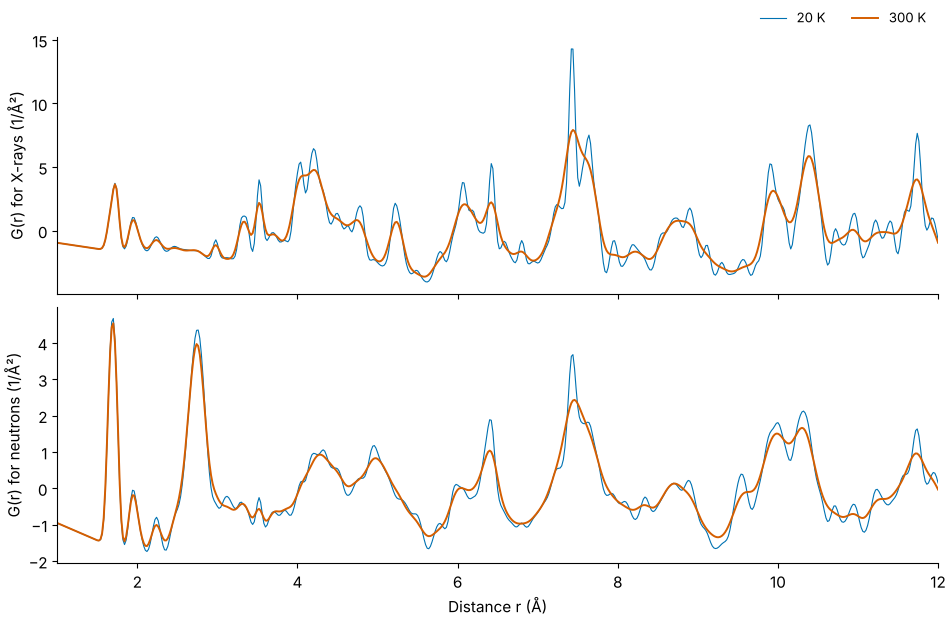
The reduced pair distribution function of S1 at 20 and 300 K, weighted for X-rays and for neutrons. The peaks' widths come from harmonic vibration alone, with no instrument's blur.

### Kinetic energies and isotopes

An atom's kinetic energy K is half of its share of every mode's energy, and its mean force constant is its mass times its mean square angular frequency. K exceeds the classical 3kT/2 by an amount that, when hot, goes as the force constant over the mass, so among one element's sites the stiffest draws the heavy isotopes most. Modes too soft to count elsewhere are given their classical energy here. For a nominal isotope one unit heavier than the element's mean mass m, whether or not it has one, ln β = (K/kT − 3/2)/(m + 1), to first order in the mass. For the first site below at 300 K that is (58.807/25.852 − 1.5)/(16.00 + 1) = 45.58×10⁻³. Between two phases at equilibrium the difference of their 1000 ln β is the vibrational part of the fractionation, per thousand. In the heaviest elements the nucleus's size matters more.

| Element | Atoms | Nearest neighbour (Å) | K at 20 K (meV) | K at 300 K | K at 600 K | Force constant (N/m) | 1000 ln β at 300 K | At 600 K |
| --- | --- | --- | --- | --- | --- | --- | --- | --- |
| O | 2 | 1.695 | 46.532 | 58.807 | 88.932 | 304 | 45.58 | 12.94 |
| O | 2 | 1.687 | 47.002 | 59.188 | 89.187 | 312 | 46.44 | 13.23 |
| O | 2 | 1.670 | 48.843 | 60.357 | 89.899 | 332 | 49.10 | 14.04 |
| O | 2 | 1.685 | 45.208 | 58.881 | 89.258 | 317 | 45.75 | 13.31 |
| O | 2 | 1.658 | 45.527 | 59.662 | 89.885 | 337 | 47.52 | 14.03 |
| O | 2 | 1.707 | 47.848 | 59.464 | 89.263 | 313 | 47.07 | 13.32 |
| O | 2 | 1.728 | 44.027 | 58.416 | 89.039 | 312 | 44.69 | 13.06 |
| O | 2 | 1.759 | 43.169 | 57.262 | 88.193 | 287 | 42.06 | 12.10 |
| O | 2 | 1.638 | 44.342 | 58.102 | 88.754 | 303 | 43.97 | 12.74 |
| O | 2 | 1.696 | 45.524 | 57.596 | 88.113 | 281 | 42.82 | 12.01 |
| O | 2 | 1.631 | 43.575 | 58.182 | 88.931 | 310 | 44.15 | 12.94 |
| O | 2 | 1.751 | 43.421 | 57.433 | 88.325 | 291 | 42.45 | 12.25 |
| O | 2 | 1.671 | 45.725 | 58.731 | 89.026 | 309 | 45.40 | 13.05 |
| O | 2 | 1.717 | 46.996 | 58.204 | 88.385 | 287 | 44.20 | 12.32 |
| O | 2 | 1.731 | 44.057 | 58.309 | 88.968 | 310 | 44.44 | 12.98 |
| O | 2 | 1.742 | 45.991 | 59.211 | 89.444 | 322 | 46.50 | 13.53 |
| O | 2 | 1.723 | 43.693 | 58.220 | 88.943 | 310 | 44.24 | 12.96 |
| O | 2 | 1.676 | 46.642 | 59.075 | 89.192 | 313 | 46.19 | 13.24 |
| As | 2 | 1.631 | 32.231 | 50.498 | 84.145 | 823 | 5.97 | 1.68 |
| As | 2 | 1.658 | 31.238 | 50.024 | 83.852 | 784 | 5.73 | 1.60 |
| As | 2 | 1.638 | 32.342 | 50.416 | 84.077 | 813 | 5.93 | 1.66 |
| Eu | 2 | 2.236 | 11.894 | 40.319 | 78.345 | 192 | 0.39 | 0.10 |
| W | 2 | 1.731 | 18.808 | 43.858 | 80.381 | 862 | 1.06 | 0.30 |
| W | 2 | 1.728 | 18.761 | 43.854 | 80.376 | 861 | 1.06 | 0.30 |
| W | 2 | 1.723 | 18.594 | 43.820 | 80.357 | 855 | 1.06 | 0.29 |

## Limits

The motion is harmonic, so the peaks are symmetric. These values have no error bar of their own. The potential has no spins, so magnetic order, its heat capacity and its coupling to the lattice are left out. No separate long-range electric term is added to the phonons, so the splitting of longitudinal from transverse optical modes is missing at Γ and rough near it. Neutrons are strongly absorbed by natural Eu, and that absorption is left out.
